# Bound pairs of defects: TlPd2Cl5, polymorph S1

The nominal charges in TlPd2Cl5 are Tl +1, Pd +2 and Cl -1.

Defects of opposite charge attract, and two antisites that undo each other can sit side by side. So the cheapest neutral exchanges or pairs of vacancies were put in one cell and relaxed, the first on its chosen site and the second on the nearest site of its kind. A vacancy near its own interstitial wasn't tried. Such a pair may heal, but where it doesn't it can be much cheaper than the two apart. Such a cell is neutral, but its dipole still meets its images. That is taken away as for two point charges, of the size that the two have when apart, in the static permittivity, and half of it joins the error bar, taken at their nominal charges if those are larger.

The supercell of 64 atoms, the settings of VASP's r²SCAN+rVV10, the formation energy and the crystal's chemical potentials are those of the native point defects. There the perfect cell's energy was −1068.8890 eV, and HSE06's band edges gave E_v = 1.817 eV and a gap of 2.29 eV.

## The Cl vacancy with the Tl vacancy

The two sites are 3.27 Å apart in the perfect crystal. VASP printed this energy after each step of the relaxation, in eV, and then these last iterations.

```
   1 F= -.10057904E+04 E0= -.10057904E+04  d E =-.111708E-20
   1 F= -.10059458E+04 E0= -.10059458E+04  d E =-.100595E+04
   2 F= -.10059769E+04 E0= -.10059769E+04  d E =-.100598E+04
   3 F= -.10059867E+04 E0= -.10059867E+04  d E =-.100599E+04
   4 F= -.10059908E+04 E0= -.10059908E+04  d E =-.100599E+04
   5 F= -.10059930E+04 E0= -.10059930E+04  d E =-.100599E+04
   6 F= -.10059937E+04 E0= -.10059937E+04  d E =-.100599E+04
   7 F= -.10059941E+04 E0= -.10059941E+04  d E =-.100599E+04
   1 F= -.10059941E+04 E0= -.10059941E+04  d E =-.583794E-22

       N       E                     dE             d eps       ncg     rms          rms(c)
...
DAV:   2    -0.100600396715E+04    0.62050E-01   -0.23879E-01   552   0.121E+00    0.122E+00
DAV:   3    -0.100599308663E+04    0.10881E-01   -0.82300E-02   584   0.648E-01    0.578E-01
DAV:   4    -0.100599449551E+04   -0.14089E-02   -0.24970E-02   596   0.489E-01    0.433E-01
DAV:   5    -0.100599433132E+04    0.16418E-03   -0.51826E-03   572   0.263E-01    0.251E-01
DAV:   6    -0.100599417585E+04    0.15548E-03   -0.12163E-03   544   0.124E-01    0.117E-01
DAV:   7    -0.100599411000E+04    0.65849E-04   -0.52162E-04   448   0.802E-02
   1 F= -.10059941E+04 E0= -.10059941E+04  d E =-.583794E-22

  free  energy   TOTEN  =     -1005.99411000 eV
  energy  without entropy=    -1005.99411000  energy(sigma->0) =    -1005.99411000
```

With the other k-point the same atoms gave this.

```
   1 F= -.10059103E+04 E0= -.10059103E+04  d E =-.500751E-14
```

Among the native defects, the two relaxed states gave these values.

| State | E_defect − E_perfect (eV) | Far atoms' constant (V) | E_corr (eV) | E_f against the pure elements, at E_F = 0 (eV) |
|---|---|---|---|---|
| Cl vacancy at +1 | 5.086 | 0.143 | 0.029 | 0.98 |
| Tl vacancy at −1 | 57.850 | 0.204 | 0.376 | 3.59 |

The pair's cell lies −1005.9941 − (−1068.8890) = 62.895 eV from the perfect one, and its largest force ended at 0.020 eV/Å. The relaxation and the second sampling of k took 9 min of wall time on 16 CPU cores. Far apart the two are cheapest at charges +1 and −1, where they cost (5.086) + (0.029) + (57.850) + (0.376) = 63.341 eV, counting each one's difference and its correction. Two such point charges attract by 0.441 eV among their images and by 0.406 eV alone, so +0.034 eV is added to the pair's cell. Their binding energy is 63.341 − (62.929) = 0.41 ± 0.06 eV, where a positive value means that they attract. The error bar covers the k-points, the corrections and the three relaxations, and leaves out strain between images and the functional. With the removed atoms returned to their reservoirs, the pair costs 1.89 eV when Cl-rich and 1.89 eV when Cl-poor.

At the undoped crystal's Fermi level at 600 K a lone defect can take another charge. In their lowest charges there, the two cost 2.29 eV when Cl-rich and 1.92 eV when Cl-poor, so against those the neutral pair is bound by 0.40 and 0.03 eV. A charged pair wasn't tried, and could bind more.

## The Pd-on-Tl antisite with the Tl-on-Pd antisite

The two sites are 3.53 Å apart in the perfect crystal. VASP printed this energy after each step of the relaxation, in eV, and then these last iterations.

```
   1 F= -.10632810E+04 E0= -.10632810E+04  d E =-.108413E-07
   1 F= -.10648796E+04 E0= -.10648796E+04  d E =-.106488E+04
   2 F= -.10654567E+04 E0= -.10654567E+04  d E =-.106546E+04
   3 F= -.10658009E+04 E0= -.10658009E+04  d E =-.106580E+04
   4 F= -.10660613E+04 E0= -.10660613E+04  d E =-.106606E+04
   5 F= -.10661238E+04 E0= -.10661238E+04  d E =-.106612E+04
   6 F= -.10662401E+04 E0= -.10662401E+04  d E =-.106624E+04
   7 F= -.10664019E+04 E0= -.10664019E+04  d E =-.106640E+04
   8 F= -.10663280E+04 E0= -.10663280E+04  d E =-.106633E+04
   9 F= -.10665443E+04 E0= -.10665443E+04  d E =-.106654E+04
  10 F= -.10666143E+04 E0= -.10666143E+04  d E =-.106661E+04
  11 F= -.10666276E+04 E0= -.10666276E+04  d E =-.106663E+04
  12 F= -.10666965E+04 E0= -.10666965E+04  d E =-.106670E+04
  13 F= -.10667061E+04 E0= -.10667061E+04  d E =-.106671E+04
  14 F= -.10665893E+04 E0= -.10665893E+04  d E =-.106659E+04
  15 F= -.10667476E+04 E0= -.10667476E+04  d E =-.106675E+04
  16 F= -.10667478E+04 E0= -.10667478E+04  d E =-.106675E+04
  17 F= -.10668585E+04 E0= -.10668585E+04  d E =-.106686E+04
  18 F= -.10666164E+04 E0= -.10666164E+04  d E =-.106662E+04
  19 F= -.10669486E+04 E0= -.10669486E+04  d E =-.106695E+04
  20 F= -.10669491E+04 E0= -.10669491E+04  d E =-.106695E+04
  21 F= -.10669543E+04 E0= -.10669543E+04  d E =-.106695E+04
  22 F= -.10667010E+04 E0= -.10667010E+04  d E =-.106670E+04
  23 F= -.10670138E+04 E0= -.10670138E+04  d E =-.106701E+04
  24 F= -.10671033E+04 E0= -.10671033E+04  d E =-.106710E+04
  25 F= -.10671043E+04 E0= -.10671043E+04  d E =-.106710E+04
  26 F= -.10670096E+04 E0= -.10670096E+04  d E =-.106701E+04
  27 F= -.10671145E+04 E0= -.10671145E+04  d E =-.106711E+04
  28 F= -.10671190E+04 E0= -.10671190E+04  d E =-.106712E+04
  29 F= -.10670653E+04 E0= -.10670653E+04  d E =-.106707E+04
  30 F= -.10671421E+04 E0= -.10671421E+04  d E =-.106714E+04
  31 F= -.10671159E+04 E0= -.10671159E+04  d E =-.106712E+04
  32 F= -.10671555E+04 E0= -.10671555E+04  d E =-.106716E+04
  33 F= -.10671574E+04 E0= -.10671574E+04  d E =-.106716E+04
  34 F= -.10670841E+04 E0= -.10670841E+04  d E =-.106708E+04
  35 F= -.10669654E+04 E0= -.10669654E+04  d E =-.106697E+04
  36 F= -.10670947E+04 E0= -.10670947E+04  d E =-.106709E+04
  37 F= -.10670559E+04 E0= -.10670559E+04  d E =-.106706E+04
  38 F= -.10671161E+04 E0= -.10671161E+04  d E =-.106712E+04
  39 F= -.10671229E+04 E0= -.10671229E+04  d E =-.106712E+04
   1 F= -.10671233E+04 E0= -.10671233E+04  d E =-.118493E-16
   1 F= -.10671578E+04 E0= -.10671578E+04  d E =-.317076E-17

       N       E                     dE             d eps       ncg     rms          rms(c)
DAV:   1    -0.106715771513E+04   -0.10672E+04   -0.13992E-03   328   0.645E-02    0.674E-02
DAV:   2    -0.106715774772E+04   -0.32593E-04   -0.38330E-04   304   0.346E-02    0.510E-02
DAV:   3    -0.106715776065E+04   -0.12929E-04   -0.15750E-04   284   0.161E-02
   1 F= -.10671578E+04 E0= -.10671578E+04  d E =-.317076E-17

  free  energy   TOTEN  =     -1067.15776065 eV
  energy  without entropy=    -1067.15776065  energy(sigma->0) =    -1067.15776065
```

With the other k-point the same atoms gave this.

```
   1 F= -.10671315E+04 E0= -.10671315E+04  d E =-.828425E-18
```

Among the native defects, the two relaxed states gave these values.

| State | E_defect − E_perfect (eV) | Far atoms' constant (V) | E_corr (eV) | E_f against the pure elements, at E_F = 0 (eV) |
|---|---|---|---|---|
| Pd-on-Tl antisite at 0 | 32.460 | 0.000 | 0.000 | 2.33 |
| Tl-on-Pd antisite at 0 | −30.211 | 0.000 | 0.000 | −0.08 |

The pair's cell lies −1067.1578 − (−1068.8890) = 1.731 eV from the perfect one, and its largest force ended at 0.094 eV/Å. The relaxation and the second sampling of k took 70 min of wall time on 16 CPU cores. Far apart the two are cheapest at charges 0 and 0, where they cost (32.460) + (0.000) + (−30.211) + (0.000) = 2.249 eV, counting each one's difference and its correction. Their binding energy is 2.249 − (1.731) = 0.52 ± 0.06 eV, where a positive value means that they attract. The error bar covers the k-points, the corrections and the three relaxations, and leaves out strain between images and the functional. An exchange adds and removes nothing, so the pair costs 1.73 eV under any conditions.

At the undoped crystal's Fermi level at 600 K a lone defect can take another charge. In their lowest charges there, the two cost 1.80 eV when Cl-rich and 2.25 eV when Cl-poor, so against those the neutral pair is bound by 0.07 and 0.52 eV. A charged pair wasn't tried, and could bind more.

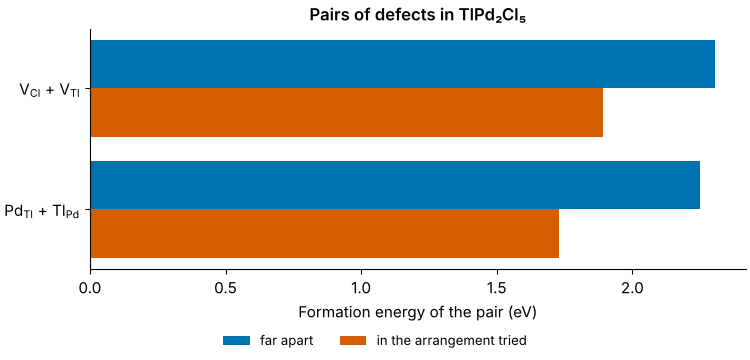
Each neutral pair's formation energy with its two defects far apart, and with the second on the nearest site of its kind to the first one's chosen site, which needn't be the closest pair in the crystal. The difference is their binding energy. A subscript is the site.

One arrangement of each pair was tried: the first defect on its chosen site, and the second on the nearest to that, which needn't be its own best. Another may bind more strongly.
